# Raman spectra of a single crystal: KV12Ag2Au9O36, polymorph S420

The nominal charges in KV12Ag2Au9O36 are K +1, V +5, Ag +1, Au +1 and O -2.

The modes are from r²SCAN+rVV10, and the response to a field from r²SCAN, in our DFT code.

A single crystal shows a mode's Raman tensor entry by entry. With the laser polarised along i and the analyser along j, a line's area goes as the square of the entry ij, summed over a degenerate mode's partners, times (ν₀ − ν)⁴ (n + 1)/ν, as in a powder. The tensors are those calculated for the Raman spectrum, in the Cartesian axes of the relaxed cell, and are printed in its log.

The largest area is that of the mode at 994 cm⁻¹ (A) in the geometry yy, where the squared entry is 810.4196 Å⁴/amu. With that as 100, at 532 nm and 300 K, the areas are:

| cm⁻¹ | Symmetry | xx | yy | zz | yz | xz | xy |
| --- | --- | --- | --- | --- | --- | --- | --- |
| 19.2 | A | 0.4 | 1.6 | 8.3 | 10.2 | 0.4 | 3.5 |
| 26.6 | A | 0.2 | 0.3 | 0.2 | 2.6 | 1.8 | 0.1 |
| 32.3 | A | 0.3 | 0.8 | 1.1 | 0.4 | 0.0 | 0.1 |
| 33.4 | A | 0.9 | 0.5 | 1.3 | 3.5 | 0.0 | 0.1 |
| 35.5 | A | 0.0 | 0.7 | 0.2 | 2.0 | 5.1 | 0.9 |
| 38.5 | A | 0.3 | 0.0 | 0.5 | 4.9 | 0.0 | 2.1 |
| 41.0 | A | 4.2 | 2.0 | 6.2 | 1.7 | 1.2 | 0.8 |
| 42.7 | A | 0.8 | 0.2 | 0.3 | 0.0 | 0.4 | 0.5 |
| 46.4 | A | 10.7 | 1.1 | 4.0 | 0.0 | 0.6 | 1.6 |
| 48.7 | A | 0.2 | 7.0 | 0.5 | 9.5 | 1.1 | 1.0 |
| 50.4 | A | 0.0 | 0.6 | 0.4 | 6.3 | 0.4 | 0.1 |
| 52.0 | A | 0.9 | 22.7 | 40.8 | 6.0 | 2.4 | 0.1 |
| 54.8 | A | 3.2 | 3.8 | 0.0 | 0.7 | 0.2 | 2.5 |
| 56.9 | A | 1.4 | 0.0 | 7.6 | 3.5 | 0.3 | 1.3 |
| 59.4 | A | 0.1 | 0.4 | 2.5 | 0.0 | 0.6 | 0.0 |
| 59.9 | A | 0.0 | 9.1 | 3.9 | 2.6 | 0.0 | 0.1 |
| 61.1 | A | 0.7 | 0.1 | 2.5 | 0.0 | 0.2 | 0.4 |
| 63.2 | A | 0.2 | 0.2 | 2.6 | 1.1 | 0.1 | 0.3 |
| 65.0 | A | 3.7 | 5.3 | 1.8 | 0.4 | 0.1 | 0.6 |
| 65.5 | A | 0.8 | 2.0 | 0.1 | 1.2 | 0.7 | 0.1 |
| 68.3 | A | 0.1 | 5.1 | 0.1 | 0.6 | 0.2 | 0.1 |
| 70.4 | A | 0.3 | 0.0 | 0.1 | 2.2 | 0.0 | 1.2 |
| 72.0 | A | 33.4 | 0.8 | 0.0 | 2.3 | 0.5 | 0.2 |
| 73.5 | A | 1.1 | 0.0 | 0.4 | 1.4 | 0.7 | 0.0 |
| 75.4 | A | 31.3 | 0.5 | 0.0 | 0.6 | 0.2 | 0.5 |
| 78.8 | A | 3.1 | 0.0 | 0.0 | 0.0 | 0.0 | 0.3 |
| 80.5 | A | 38.3 | 0.4 | 0.3 | 0.2 | 0.1 | 1.9 |
| 82.9 | A | 2.1 | 0.0 | 0.0 | 0.0 | 0.4 | 0.0 |
| 84.0 | A | 3.1 | 0.0 | 0.1 | 0.0 | 1.3 | 0.7 |
| 86.6 | A | 0.5 | 1.0 | 0.1 | 0.8 | 8.5 | 2.4 |
| 88.4 | A | 0.0 | 0.0 | 1.0 | 0.0 | 0.3 | 11.0 |
| 90.1 | A | 4.7 | 0.4 | 0.0 | 0.2 | 6.2 | 4.6 |
| 90.2 | A | 1.0 | 0.0 | 0.0 | 0.0 | 4.3 | 0.7 |
| 90.9 | A | 1.0 | 0.1 | 0.5 | 0.6 | 0.8 | 0.4 |
| 94.0 | A | 0.1 | 0.0 | 0.5 | 0.4 | 1.4 | 1.8 |
| 96.4 | A | 1.0 | 3.7 | 0.7 | 0.1 | 0.4 | 0.4 |
| 97.6 | A | 0.6 | 4.5 | 2.7 | 0.3 | 0.3 | 0.7 |
| 101.0 | A | 0.5 | 0.0 | 0.1 | 0.0 | 0.9 | 0.3 |
| 104.5 | A | 1.1 | 3.4 | 2.8 | 0.0 | 0.9 | 0.1 |
| 106.5 | A | 3.8 | 6.3 | 0.0 | 0.0 | 3.2 | 1.3 |
| 108.5 | A | 1.5 | 2.9 | 0.3 | 0.0 | 1.1 | 0.1 |
| 109.1 | A | 1.8 | 0.0 | 7.2 | 0.0 | 0.5 | 2.1 |
| 112.6 | A | 0.1 | 0.2 | 1.4 | 0.1 | 0.0 | 0.3 |
| 115.8 | A | 2.5 | 0.8 | 1.5 | 0.4 | 0.0 | 0.2 |
| 120.7 | A | 0.1 | 0.3 | 1.6 | 0.1 | 0.5 | 0.3 |
| 123.8 | A | 1.8 | 1.4 | 0.8 | 0.1 | 0.1 | 1.2 |
| 124.4 | A | 4.5 | 1.7 | 1.2 | 0.0 | 0.0 | 0.0 |
| 126.3 | A | 2.0 | 0.7 | 4.8 | 0.1 | 0.0 | 0.2 |
| 128.0 | A | 0.3 | 0.2 | 0.0 | 0.4 | 0.1 | 0.1 |
| 130.2 | A | 0.5 | 1.7 | 0.6 | 0.0 | 0.1 | 0.1 |
| 137.4 | A | 2.2 | 3.7 | 0.7 | 0.4 | 0.0 | 0.1 |
| 140.2 | A | 4.9 | 0.1 | 2.0 | 0.1 | 0.6 | 0.5 |
| 148.1 | A | 0.6 | 0.0 | 2.1 | 0.0 | 0.1 | 0.0 |
| 149.1 | A | 0.4 | 0.9 | 0.2 | 0.0 | 0.0 | 0.0 |
| 152.8 | A | 0.0 | 0.2 | 0.0 | 0.1 | 0.1 | 0.2 |
| 154.5 | A | 1.0 | 0.0 | 1.2 | 0.5 | 0.3 | 0.5 |
| 158.8 | A | 0.1 | 0.7 | 0.1 | 0.0 | 1.0 | 0.4 |
| 159.6 | A | 0.6 | 0.0 | 1.7 | 0.1 | 0.0 | 0.0 |
| 166.0 | A | 0.1 | 2.1 | 0.0 | 0.2 | 0.1 | 0.2 |
| 168.6 | A | 0.1 | 1.4 | 0.5 | 0.1 | 0.3 | 0.1 |
| 169.4 | A | 2.7 | 0.7 | 0.0 | 0.0 | 0.0 | 0.0 |
| 173.0 | A | 0.1 | 0.0 | 1.0 | 0.0 | 0.2 | 0.2 |
| 175.9 | A | 0.0 | 0.7 | 0.0 | 0.2 | 0.3 | 0.1 |
| 179.6 | A | 0.1 | 3.7 | 1.3 | 0.2 | 0.0 | 0.1 |
| 181.7 | A | 0.3 | 0.1 | 1.1 | 0.1 | 0.0 | 0.1 |
| 187.9 | A | 0.0 | 1.3 | 3.4 | 0.3 | 0.0 | 0.6 |
| 189.1 | A | 0.0 | 4.3 | 5.7 | 0.1 | 0.0 | 0.1 |
| 192.9 | A | 0.0 | 5.8 | 5.7 | 0.0 | 0.0 | 0.0 |
| 195.1 | A | 1.5 | 1.1 | 0.0 | 0.2 | 0.0 | 0.0 |
| 203.3 | A | 0.3 | 4.1 | 3.3 | 0.1 | 0.2 | 0.3 |
| 203.7 | A | 0.0 | 0.9 | 0.8 | 0.0 | 0.0 | 0.5 |
| 207.3 | A | 0.2 | 0.0 | 2.4 | 0.4 | 0.3 | 0.1 |
| 211.2 | A | 0.0 | 0.2 | 0.2 | 1.0 | 0.1 | 0.2 |
| 219.8 | A | 0.4 | 4.9 | 0.8 | 0.0 | 0.1 | 0.4 |
| 223.1 | A | 0.7 | 1.2 | 0.5 | 0.4 | 0.1 | 0.0 |
| 228.4 | A | 0.4 | 1.0 | 0.1 | 0.0 | 0.0 | 0.7 |
| 232.5 | A | 0.3 | 0.0 | 0.4 | 0.1 | 0.2 | 0.0 |
| 235.8 | A | 0.2 | 0.0 | 0.3 | 0.0 | 0.0 | 0.0 |
| 239.7 | A | 0.4 | 1.4 | 0.4 | 0.3 | 0.2 | 0.0 |
| 241.0 | A | 0.0 | 0.6 | 1.1 | 0.1 | 0.0 | 0.1 |
| 242.8 | A | 0.8 | 0.6 | 1.0 | 0.4 | 0.0 | 0.3 |
| 246.9 | A | 1.1 | 1.2 | 0.2 | 0.4 | 0.1 | 0.4 |
| 250.9 | A | 0.1 | 0.2 | 0.1 | 0.0 | 1.7 | 0.9 |
| 251.5 | A | 0.3 | 0.0 | 0.0 | 0.0 | 3.1 | 0.6 |
| 253.0 | A | 0.2 | 0.6 | 0.1 | 0.0 | 0.2 | 0.5 |
| 255.3 | A | 0.2 | 0.0 | 0.0 | 0.1 | 0.0 | 1.2 |
| 259.2 | A | 0.1 | 0.1 | 0.0 | 0.0 | 0.9 | 0.7 |
| 265.2 | A | 1.4 | 1.5 | 0.7 | 0.4 | 0.0 | 0.0 |
| 268.7 | A | 0.2 | 0.7 | 0.8 | 0.2 | 0.0 | 0.4 |
| 276.4 | A | 0.0 | 0.5 | 0.3 | 0.2 | 0.4 | 0.0 |
| 277.0 | A | 0.3 | 0.2 | 0.4 | 0.0 | 0.0 | 0.0 |
| 280.4 | A | 0.0 | 0.1 | 0.0 | 0.0 | 0.3 | 0.9 |
| 284.0 | A | 1.2 | 0.5 | 0.0 | 0.2 | 0.0 | 0.1 |
| 285.1 | A | 0.0 | 1.0 | 1.4 | 0.0 | 0.0 | 0.0 |
| 289.3 | A | 0.2 | 0.3 | 0.1 | 0.1 | 0.0 | 0.0 |
| 290.2 | A | 0.0 | 0.0 | 0.2 | 0.0 | 0.0 | 0.3 |
| 293.3 | A | 0.0 | 0.1 | 0.4 | 0.2 | 0.3 | 0.0 |
| 296.0 | A | 0.1 | 0.1 | 0.1 | 0.1 | 0.0 | 0.3 |
| 296.9 | A | 0.0 | 0.4 | 0.1 | 0.0 | 0.1 | 0.2 |
| 301.7 | A | 0.5 | 0.1 | 0.3 | 0.0 | 0.1 | 0.1 |
| 302.2 | A | 0.5 | 0.1 | 0.0 | 0.2 | 0.1 | 0.1 |
| 310.1 | A | 0.4 | 0.0 | 0.2 | 0.2 | 2.3 | 2.0 |
| 311.6 | A | 0.6 | 1.8 | 0.0 | 0.0 | 0.7 | 0.5 |
| 317.9 | A | 0.0 | 0.5 | 0.1 | 0.0 | 0.3 | 0.3 |
| 318.8 | A | 0.0 | 0.0 | 0.6 | 0.2 | 0.0 | 0.1 |
| 320.7 | A | 0.1 | 0.0 | 0.2 | 0.0 | 0.3 | 0.0 |
| 324.0 | A | 0.1 | 1.7 | 0.9 | 0.1 | 0.0 | 0.3 |
| 327.3 | A | 0.1 | 0.3 | 0.4 | 0.0 | 0.2 | 0.5 |
| 327.5 | A | 0.2 | 0.4 | 0.5 | 0.1 | 0.1 | 0.0 |
| 330.4 | A | 0.2 | 0.2 | 0.3 | 0.1 | 0.0 | 0.1 |
| 331.9 | A | 0.1 | 0.5 | 0.1 | 0.2 | 0.6 | 0.0 |
| 333.9 | A | 0.1 | 0.1 | 0.1 | 0.1 | 0.1 | 0.1 |
| 336.4 | A | 0.0 | 0.7 | 2.1 | 0.1 | 0.0 | 0.1 |
| 338.8 | A | 0.0 | 0.9 | 0.1 | 0.3 | 0.1 | 0.0 |
| 339.7 | A | 0.2 | 0.7 | 0.6 | 0.2 | 0.8 | 0.1 |
| 343.5 | A | 0.6 | 0.0 | 0.0 | 0.0 | 0.2 | 0.2 |
| 356.4 | A | 0.4 | 1.0 | 1.0 | 0.0 | 0.1 | 0.5 |
| 362.1 | A | 1.7 | 0.0 | 0.0 | 0.0 | 0.0 | 0.1 |
| 369.1 | A | 0.8 | 0.0 | 0.0 | 0.0 | 0.8 | 0.9 |
| 443.1 | A | 2.0 | 1.2 | 0.4 | 0.2 | 0.0 | 0.0 |
| 464.9 | A | 1.9 | 0.5 | 1.0 | 0.0 | 0.0 | 0.0 |
| 473.9 | A | 0.4 | 0.6 | 0.3 | 0.1 | 0.0 | 0.1 |
| 477.5 | A | 0.7 | 0.0 | 0.7 | 0.0 | 0.1 | 0.0 |
| 486.6 | A | 0.4 | 0.0 | 0.8 | 0.0 | 0.0 | 0.0 |
| 494.1 | A | 0.1 | 0.1 | 0.1 | 0.0 | 0.0 | 0.0 |
| 497.5 | A | 0.4 | 0.2 | 0.9 | 0.0 | 0.0 | 0.0 |
| 500.9 | A | 0.7 | 0.3 | 0.3 | 0.1 | 0.0 | 0.3 |
| 508.9 | A | 0.1 | 0.0 | 0.0 | 0.0 | 0.0 | 0.1 |
| 518.0 | A | 0.0 | 0.8 | 0.1 | 0.0 | 3.1 | 4.6 |
| 532.7 | A | 3.2 | 11.1 | 2.7 | 0.1 | 1.8 | 3.2 |
| 537.4 | A | 0.3 | 0.6 | 2.3 | 0.1 | 2.8 | 2.5 |
| 539.7 | A | 0.2 | 1.3 | 2.0 | 0.2 | 0.0 | 0.1 |
| 543.1 | A | 2.8 | 3.6 | 7.1 | 0.3 | 2.8 | 3.6 |
| 545.8 | A | 0.0 | 0.0 | 0.0 | 0.0 | 0.2 | 0.1 |
| 546.9 | A | 1.2 | 5.9 | 8.2 | 0.5 | 0.1 | 0.0 |
| 547.6 | A | 4.6 | 11.5 | 7.1 | 0.1 | 0.0 | 0.0 |
| 550.3 | A | 0.4 | 0.2 | 2.2 | 0.0 | 0.4 | 0.2 |
| 550.8 | A | 0.2 | 0.0 | 0.3 | 0.0 | 0.0 | 0.2 |
| 555.8 | A | 1.2 | 1.5 | 0.7 | 0.0 | 0.0 | 0.2 |
| 559.4 | A | 0.0 | 0.2 | 0.2 | 0.1 | 0.0 | 0.1 |
| 563.3 | A | 0.0 | 0.8 | 0.0 | 0.0 | 0.1 | 0.0 |
| 667.6 | A | 0.1 | 2.7 | 2.5 | 0.0 | 0.0 | 0.0 |
| 669.6 | A | 0.0 | 5.7 | 6.2 | 0.0 | 0.0 | 0.2 |
| 725.4 | A | 0.2 | 7.3 | 2.0 | 0.6 | 0.1 | 0.3 |
| 733.7 | A | 1.4 | 0.4 | 3.2 | 0.1 | 0.2 | 0.4 |
| 754.5 | A | 1.2 | 2.2 | 1.8 | 0.2 | 0.4 | 0.1 |
| 759.2 | A | 1.5 | 0.5 | 0.0 | 0.0 | 0.0 | 0.4 |
| 775.8 | A | 0.0 | 0.1 | 0.2 | 0.2 | 0.0 | 0.5 |
| 786.5 | A | 3.4 | 1.7 | 2.8 | 0.2 | 0.6 | 1.5 |
| 803.5 | A | 0.0 | 1.6 | 1.9 | 0.1 | 1.6 | 1.2 |
| 810.6 | A | 1.1 | 1.0 | 0.9 | 0.0 | 0.6 | 0.6 |
| 813.6 | A | 0.0 | 0.0 | 0.4 | 0.0 | 0.4 | 0.7 |
| 817.1 | A | 0.0 | 0.1 | 0.2 | 0.0 | 0.7 | 3.0 |
| 833.8 | A | 9.4 | 9.3 | 6.1 | 0.3 | 0.9 | 0.2 |
| 840.1 | A | 22.9 | 30.0 | 14.8 | 0.2 | 0.0 | 0.0 |
| 845.0 | A | 2.1 | 0.0 | 12.1 | 0.0 | 0.5 | 0.3 |
| 849.0 | A | 0.0 | 0.2 | 0.3 | 0.2 | 0.2 | 0.8 |
| 859.8 | A | 0.4 | 1.1 | 1.6 | 0.9 | 0.2 | 1.1 |
| 867.9 | A | 1.2 | 1.2 | 0.0 | 0.1 | 0.0 | 0.1 |
| 873.7 | A | 0.1 | 1.9 | 0.0 | 0.2 | 0.0 | 0.0 |
| 876.6 | A | 0.5 | 0.0 | 0.1 | 0.0 | 2.9 | 1.4 |
| 885.7 | A | 1.8 | 0.0 | 0.7 | 0.4 | 0.0 | 0.1 |
| 894.2 | A | 9.9 | 8.4 | 8.8 | 0.3 | 0.4 | 0.6 |
| 915.7 | A | 0.3 | 1.9 | 2.9 | 0.2 | 6.8 | 8.5 |
| 924.3 | A | 24.2 | 39.2 | 60.9 | 13.5 | 0.1 | 0.2 |
| 944.0 | A | 0.0 | 0.4 | 1.2 | 0.0 | 1.0 | 1.2 |
| 960.5 | A | 7.8 | 5.3 | 4.4 | 1.1 | 0.0 | 0.3 |
| 978.6 | A | 9.0 | 35.1 | 7.7 | 4.5 | 1.8 | 1.9 |
| 983.8 | A | 2.6 | 12.4 | 2.8 | 3.7 | 0.3 | 0.0 |
| 988.0 | A | 0.4 | 0.0 | 4.5 | 0.0 | 0.6 | 0.2 |
| 990.7 | A | 14.6 | 59.0 | 27.2 | 8.5 | 0.0 | 0.1 |
| 994.2 | A | 24.1 | 100.0 | 26.4 | 13.4 | 0.0 | 0.3 |
| 996.5 | A | 3.6 | 12.9 | 14.6 | 3.9 | 0.0 | 0.3 |
| 1003.7 | A | 0.4 | 3.6 | 2.2 | 1.4 | 0.1 | 0.1 |
| 1009.7 | A | 19.3 | 43.8 | 81.9 | 13.7 | 0.0 | 0.0 |
| 1012.4 | A | 8.1 | 52.2 | 50.7 | 7.2 | 0.0 | 0.3 |
| 1026.8 | A | 0.1 | 3.3 | 7.5 | 2.5 | 0.0 | 0.0 |

The polar modes' values are for transverse waves, and a geometry that makes a longitudinal or an oblique wave would shift them.

The Raman tensors are static ones, which hold for a laser well below the crystal's electronic transitions. On its k-mesh, r²SCAN+rVV10 gives a gap of 1.32 eV and a smallest direct gap of 1.34 eV. The r²SCAN run for the field gives a gap of 1.33 eV on its own mesh. The laser's 2.33 eV is above every gap calculated here, so the crystal is likely to absorb the light and scatter it resonantly.

These gaps are only a guide to where absorption starts, since semilocal functionals tend to make gaps too small, a k-mesh can miss the band edges, and excitons are left out. The modes' frequencies and symmetries don't depend on the laser, but the strengths are those of scattering far from resonance, and a spectrum measured with this laser may have different ones.

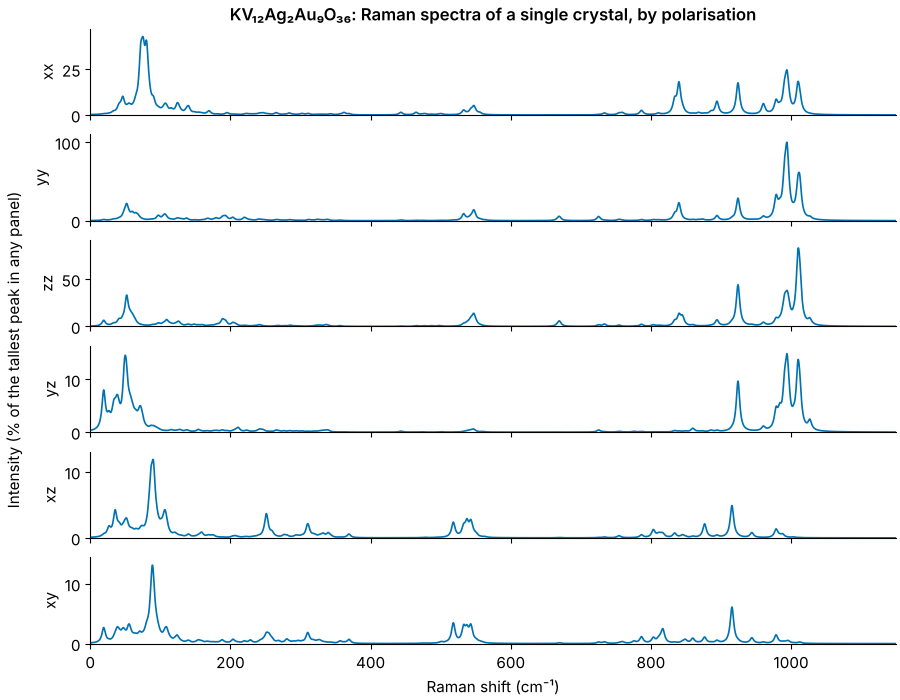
The Raman spectra of a single crystal of polymorph S420 of KV12Ag2Au9O36 at 532 nm and 300 K, with resonance left out. Each panel's two letters are the Cartesian axes along which the incoming and the scattered light are polarised, and each has its own scale. Lines are drawn 6 cm⁻¹ wide.
